# Raman spectra of a single crystal: Eu3Nb4CrO16, polymorph S1

The nominal charges in Eu3Nb4CrO16 are Eu +3, Nb +5, Cr +3 and O -2.

The modes are from r²SCAN+rVV10 with a Hubbard U of 3.61 eV on Cr and 3.21 eV on Eu, and the response to a field from HSE06, in our DFT code. The log of the vibrations tells of the spins and the U.

A single crystal shows a mode's Raman tensor entry by entry. With the laser polarised along i and the analyser along j, a line's area goes as the square of the entry ij, summed over a degenerate mode's partners, times (ν₀ − ν)⁴ (n + 1)/ν, as in a powder. So turning the crystal sorts the lines by symmetry. The tensors are those calculated for the Raman spectrum, in the Cartesian axes of the relaxed cell, and are printed in its log.

The largest area is that of the mode at 399 cm⁻¹ (Ag) in the geometry yy, where the squared entry is 21.4704 Å⁴/amu. With that as 100, at 532 nm and 300 K, the areas are:

| cm⁻¹ | Symmetry | xx | yy | zz | yz | xz | xy |
| --- | --- | --- | --- | --- | --- | --- | --- |
| 53.8 | Bg | 0.0 | 0.0 | 0.0 | 1.7 | 0.0 | 0.1 |
| 55.8 | Ag | 0.1 | 1.2 | 0.7 | 0.0 | 0.8 | 0.0 |
| 105.5 | Ag | 0.0 | 0.4 | 0.0 | 0.0 | 0.3 | 0.0 |
| 116.9 | Bg | 0.0 | 0.0 | 0.0 | 0.7 | 0.0 | 1.5 |
| 121.5 | Bg | 0.0 | 0.0 | 0.0 | 0.7 | 0.0 | 1.6 |
| 124.1 | Ag | 0.3 | 1.6 | 0.2 | 0.0 | 0.7 | 0.0 |
| 129.6 | Ag | 1.6 | 11.4 | 1.1 | 0.0 | 0.0 | 0.0 |
| 132.3 | Bg | 0.0 | 0.0 | 0.0 | 0.0 | 0.0 | 0.0 |
| 138.9 | Bg | 0.0 | 0.0 | 0.0 | 10.6 | 0.0 | 1.5 |
| 146.8 | Bg | 0.0 | 0.0 | 0.0 | 0.1 | 0.0 | 6.2 |
| 154.6 | Ag | 0.1 | 9.2 | 5.4 | 0.0 | 3.2 | 0.0 |
| 155.0 | Bg | 0.0 | 0.0 | 0.0 | 0.8 | 0.0 | 0.4 |
| 162.7 | Ag | 0.1 | 0.4 | 0.0 | 0.0 | 0.0 | 0.0 |
| 169.6 | Bg | 0.0 | 0.0 | 0.0 | 0.0 | 0.0 | 3.7 |
| 176.9 | Bg | 0.0 | 0.0 | 0.0 | 0.0 | 0.0 | 33.7 |
| 188.4 | Ag | 0.1 | 9.5 | 3.9 | 0.0 | 1.5 | 0.0 |
| 197.3 | Bg | 0.0 | 0.0 | 0.0 | 0.1 | 0.0 | 0.7 |
| 198.9 | Ag | 0.5 | 0.0 | 0.0 | 0.0 | 4.0 | 0.0 |
| 200.5 | Ag | 0.0 | 0.1 | 3.4 | 0.0 | 2.2 | 0.0 |
| 206.5 | Bg | 0.0 | 0.0 | 0.0 | 5.4 | 0.0 | 2.2 |
| 207.2 | Ag | 0.0 | 0.0 | 1.2 | 0.0 | 0.0 | 0.0 |
| 230.7 | Ag | 0.1 | 0.2 | 0.4 | 0.0 | 0.5 | 0.0 |
| 241.3 | Bg | 0.0 | 0.0 | 0.0 | 0.0 | 0.0 | 0.0 |
| 253.4 | Ag | 1.0 | 1.0 | 0.7 | 0.0 | 3.8 | 0.0 |
| 255.6 | Ag | 0.1 | 33.3 | 31.8 | 0.0 | 8.4 | 0.0 |
| 256.2 | Bg | 0.0 | 0.0 | 0.0 | 0.1 | 0.0 | 0.0 |
| 269.0 | Bg | 0.0 | 0.0 | 0.0 | 0.3 | 0.0 | 0.3 |
| 274.4 | Ag | 0.1 | 8.4 | 3.7 | 0.0 | 3.3 | 0.0 |
| 275.4 | Ag | 0.1 | 14.2 | 15.8 | 0.0 | 0.0 | 0.0 |
| 275.9 | Bg | 0.0 | 0.0 | 0.0 | 1.0 | 0.0 | 1.1 |
| 285.7 | Ag | 0.7 | 11.3 | 5.0 | 0.0 | 3.4 | 0.0 |
| 288.1 | Ag | 0.0 | 0.0 | 1.1 | 0.0 | 3.0 | 0.0 |
| 292.6 | Ag | 4.6 | 30.0 | 20.5 | 0.0 | 20.0 | 0.0 |
| 314.8 | Bg | 0.0 | 0.0 | 0.0 | 0.9 | 0.0 | 3.0 |
| 317.7 | Bg | 0.0 | 0.0 | 0.0 | 0.0 | 0.0 | 0.0 |
| 331.3 | Bg | 0.0 | 0.0 | 0.0 | 0.2 | 0.0 | 7.0 |
| 332.9 | Ag | 0.1 | 0.8 | 2.5 | 0.0 | 0.3 | 0.0 |
| 341.6 | Ag | 0.0 | 0.2 | 0.2 | 0.0 | 0.1 | 0.0 |
| 356.5 | Bg | 0.0 | 0.0 | 0.0 | 0.2 | 0.0 | 4.9 |
| 368.9 | Bg | 0.0 | 0.0 | 0.0 | 1.1 | 0.0 | 13.6 |
| 378.5 | Bg | 0.0 | 0.0 | 0.0 | 0.0 | 0.0 | 4.7 |
| 392.6 | Ag | 2.6 | 8.9 | 0.5 | 0.0 | 0.1 | 0.0 |
| 399.2 | Ag | 3.4 | 100.0 | 0.6 | 0.0 | 0.0 | 0.0 |
| 399.5 | Bg | 0.0 | 0.0 | 0.0 | 0.0 | 0.0 | 0.0 |
| 417.1 | Bg | 0.0 | 0.0 | 0.0 | 5.0 | 0.0 | 5.8 |
| 419.8 | Bg | 0.0 | 0.0 | 0.0 | 0.4 | 0.0 | 0.3 |
| 421.4 | Ag | 0.0 | 0.1 | 0.2 | 0.0 | 0.2 | 0.0 |
| 428.2 | Ag | 0.3 | 15.1 | 15.9 | 0.0 | 6.2 | 0.0 |
| 437.2 | Bg | 0.0 | 0.0 | 0.0 | 2.1 | 0.0 | 0.2 |
| 463.8 | Ag | 0.1 | 1.6 | 1.0 | 0.0 | 3.3 | 0.0 |
| 465.2 | Bg | 0.0 | 0.0 | 0.0 | 0.0 | 0.0 | 1.2 |
| 477.5 | Bg | 0.0 | 0.0 | 0.0 | 1.7 | 0.0 | 14.6 |
| 483.1 | Ag | 1.2 | 0.4 | 20.4 | 0.0 | 15.0 | 0.0 |
| 484.9 | Bg | 0.0 | 0.0 | 0.0 | 1.1 | 0.0 | 0.3 |
| 508.5 | Ag | 0.0 | 34.7 | 15.2 | 0.0 | 8.3 | 0.0 |
| 513.8 | Bg | 0.0 | 0.0 | 0.0 | 1.2 | 0.0 | 0.1 |
| 538.5 | Ag | 5.7 | 12.3 | 1.5 | 0.0 | 0.1 | 0.0 |
| 578.5 | Bg | 0.0 | 0.0 | 0.0 | 0.1 | 0.0 | 3.8 |
| 579.4 | Ag | 0.8 | 0.8 | 0.4 | 0.0 | 0.0 | 0.0 |
| 600.9 | Bg | 0.0 | 0.0 | 0.0 | 0.0 | 0.0 | 0.0 |
| 625.6 | Ag | 6.1 | 0.1 | 4.2 | 0.0 | 0.1 | 0.0 |
| 628.0 | Bg | 0.0 | 0.0 | 0.0 | 5.2 | 0.0 | 7.9 |
| 638.5 | Bg | 0.0 | 0.0 | 0.0 | 26.8 | 0.0 | 21.5 |
| 644.5 | Ag | 4.3 | 2.6 | 0.4 | 0.0 | 0.2 | 0.0 |
| 653.9 | Bg | 0.0 | 0.0 | 0.0 | 3.2 | 0.0 | 0.6 |
| 664.6 | Bg | 0.0 | 0.0 | 0.0 | 1.8 | 0.0 | 5.0 |
| 777.3 | Bg | 0.0 | 0.0 | 0.0 | 0.1 | 0.0 | 0.9 |
| 789.5 | Bg | 0.0 | 0.0 | 0.0 | 0.0 | 0.0 | 0.1 |
| 792.7 | Ag | 21.2 | 43.8 | 27.2 | 0.0 | 1.6 | 0.0 |
| 808.6 | Ag | 17.7 | 45.4 | 49.8 | 0.0 | 2.7 | 0.0 |
| 833.0 | Ag | 11.3 | 17.4 | 6.5 | 0.0 | 0.4 | 0.0 |
| 838.1 | Ag | 2.5 | 4.7 | 1.7 | 0.0 | 0.1 | 0.0 |

The Raman tensors are static ones, which hold for a laser well below the crystal's electronic transitions. On its k-mesh, r²SCAN+rVV10+U gives a gap of 1.66 eV and a smallest direct gap of 1.68 eV. The HSE06 run for the field gives a gap of 2.95 eV on its own mesh. The laser's 2.33 eV lies within the range of these gaps, so the light may be absorbed, and the scattering may be resonant or nearly so.

These gaps are only a guide to where absorption starts, since semilocal functionals tend to make gaps too small, a k-mesh can miss the band edges, and excitons are left out. The modes' frequencies and symmetries don't depend on the laser, but the strengths are those of scattering far from resonance, and a spectrum measured with this laser may have different ones.

A band gap doesn't give the energies of any transitions within the d shell of Cr and the f shell of Eu, which can lie below it. One near the laser's energy could change the lines' strengths.

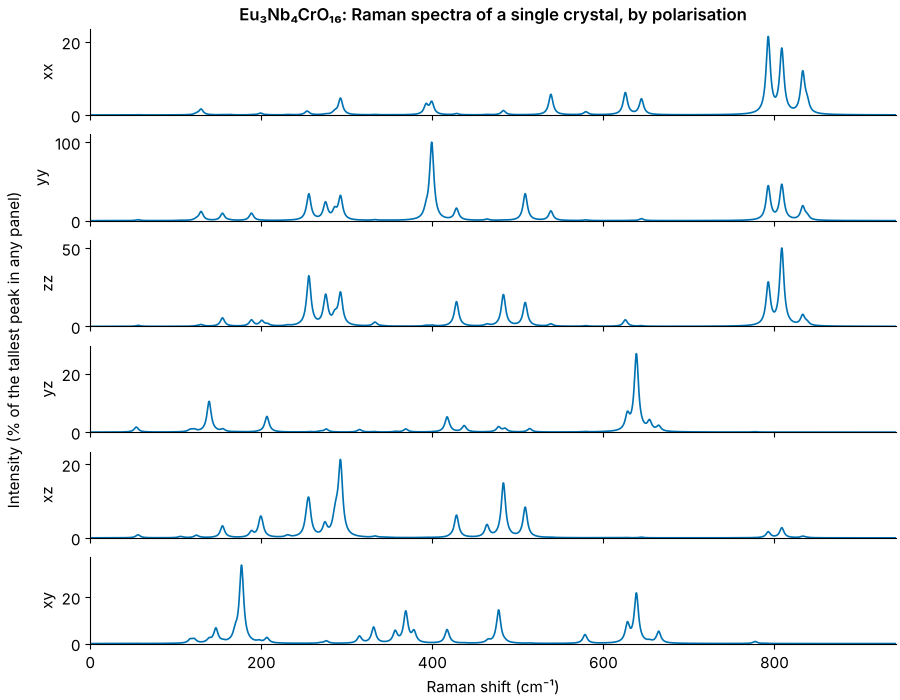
The Raman spectra of a single crystal of polymorph S1 of Eu3Nb4CrO16 at 532 nm and 300 K, with resonance left out. Each panel's two letters are the Cartesian axes along which the incoming and the scattered light are polarised, and each has its own scale. Lines are drawn 6 cm⁻¹ wide.
